# Thermoelectric transport: Ba2AuF7, polymorph S1

The bands are VASP's, in r²SCAN, with a Hubbard U where the polymorph has one.

The nominal charges in Ba2AuF7 are Ba +2, Au +3 and F -1.

## Thermoelectric transport in Ba2AuF7 (S1)

The values are those of state S1, which stands for the polymorph. The bands, and any rates of scattering, are those of the calculation of the carriers.

### From the bands alone

The Seebeck coefficient S is the mean entropy that a carrier takes with it, over its charge. It depends on how the time between collisions changes with energy, and not on its size, so with few carriers, all of one kind, the bands nearly settle it. Rigid bands are filled to each doping. Two simple models show how much it hangs on the scattering: one time for all carriers, and a rate in proportion to the density of states, as sound waves give. σ/τ is the conductivity for each second of that one time. A mean S is tr(σS)/tr σ, in which each direction counts by its conductivity, so off-diagonal terms can put it outside the three entries shown. The second model's rate can turn the sign of S, which is that model's doing and no prediction. Where heat excites about as many carriers as the doping gives, electrons and holes cancel in S, which then hangs on the gap and on the ratio of their times.

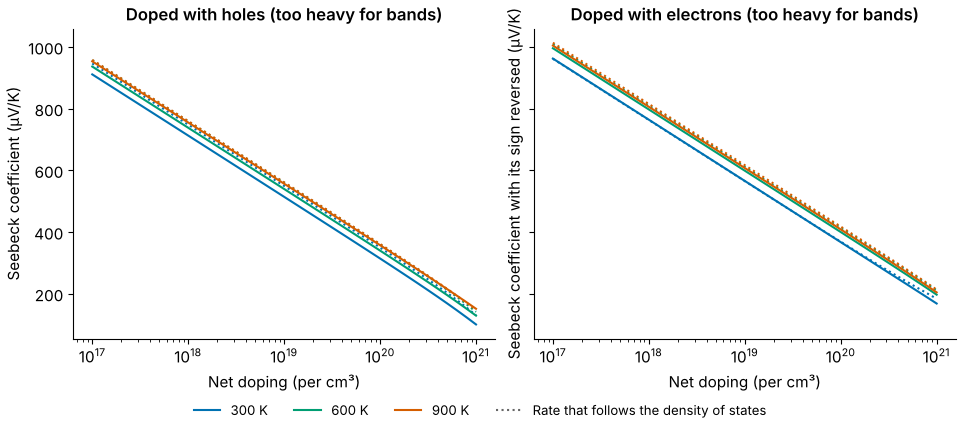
The Seebeck coefficient of Ba2AuF7 (S1) from its bands alone, for grains side by side. Solid lines give every carrier the same time between collisions, and dotted ones a rate of scattering in proportion to the density of states. Where the carriers are too heavy for bands, the values are only formal.

With holes, which are too heavy for band transport, so that these are formal values, BoltzTraP2's sums give the following, with S in μV/K:

| T (K) | Net doping per cm³ | Fermi level into the band (eV) | S xx | S yy | S zz | Mean S | Mean S in the second model | σ/τ (S/(m s)) |
| --- | --- | --- | --- | --- | --- | --- | --- | --- |
| 300 | 10¹⁷ | −0.227 | +849 | +912 | +888 | +911 | +946 | 6.88×10¹⁴ |
| 300 | 3×10¹⁷ | −0.199 | +758 | +817 | +794 | +817 | +852 | 2.06×10¹⁵ |
| 300 | 10¹⁸ | −0.168 | +657 | +713 | +691 | +713 | +748 | 6.88×10¹⁵ |
| 300 | 3×10¹⁸ | −0.139 | +563 | +619 | +597 | +618 | +653 | 2.06×10¹⁶ |
| 300 | 10¹⁹ | −0.108 | +460 | +515 | +493 | +514 | +550 | 6.88×10¹⁶ |
| 300 | 3×10¹⁹ | −0.079 | +365 | +420 | +399 | +419 | +455 | 2.06×10¹⁷ |
| 300 | 10²⁰ | −0.047 | +261 | +315 | +296 | +314 | +350 | 6.88×10¹⁷ |
| 300 | 3×10²⁰ | −0.014 | +169 | +217 | +205 | +216 | +251 | 2.07×10¹⁸ |
| 300 | 10²¹ | +0.039 | +110 | +100 | +124 | +101 | +131 | 6.85×10¹⁸ |
| 600 | 10¹⁷ | −0.481 | +1124 | +935 | +1029 | +937 | +957 | 6.54×10¹⁴ |
| 600 | 3×10¹⁷ | −0.425 | +1039 | +840 | +935 | +842 | +862 | 1.96×10¹⁵ |
| 600 | 10¹⁸ | −0.362 | +945 | +736 | +832 | +738 | +759 | 6.54×10¹⁵ |
| 600 | 3×10¹⁸ | −0.306 | +856 | +641 | +737 | +643 | +664 | 1.96×10¹⁶ |
| 600 | 10¹⁹ | −0.243 | +755 | +538 | +634 | +540 | +560 | 6.54×10¹⁶ |
| 600 | 3×10¹⁹ | −0.186 | +662 | +443 | +540 | +445 | +465 | 1.96×10¹⁷ |
| 600 | 10²⁰ | −0.121 | +563 | +338 | +438 | +340 | +360 | 6.52×10¹⁷ |
| 600 | 3×10²⁰ | −0.059 | +478 | +240 | +349 | +243 | +261 | 1.94×10¹⁸ |
| 600 | 10²¹ | +0.028 | +396 | +125 | +263 | +129 | +141 | 6.24×10¹⁸ |
| 900 | 10¹⁷ | −0.747 | +1227 | +948 | +1097 | +953 | +958 | 5.83×10¹⁴ |
| 900 | 3×10¹⁷ | −0.662 | +1142 | +853 | +1004 | +859 | +864 | 1.75×10¹⁵ |
| 900 | 10¹⁸ | −0.568 | +1041 | +749 | +901 | +755 | +760 | 5.83×10¹⁵ |
| 900 | 3×10¹⁸ | −0.483 | +947 | +655 | +807 | +661 | +665 | 1.75×10¹⁶ |
| 900 | 10¹⁹ | −0.389 | +845 | +551 | +703 | +557 | +561 | 5.82×10¹⁶ |
| 900 | 3×10¹⁹ | −0.303 | +750 | +456 | +608 | +462 | +466 | 1.74×10¹⁷ |
| 900 | 10²⁰ | −0.208 | +646 | +351 | +505 | +357 | +361 | 5.79×10¹⁷ |
| 900 | 3×10²⁰ | −0.116 | +548 | +254 | +411 | +261 | +263 | 1.71×10¹⁸ |
| 900 | 10²¹ | +0.001 | +432 | +143 | +306 | +151 | +147 | 5.37×10¹⁸ |

With four different tenths of the k-points left out of the fit, the mean S at 300 K and 10¹⁹ holes per cm³ is +514.4, +514.2, +514.3 and +514.3.

With electrons, which are too heavy for band transport, so that these are formal values, BoltzTraP2's sums give the following, with S in μV/K:

| T (K) | Net doping per cm³ | Fermi level into the band (eV) | S xx | S yy | S zz | Mean S | Mean S in the second model | σ/τ (S/(m s)) |
| --- | --- | --- | --- | --- | --- | --- | --- | --- |
| 300 | 10¹⁷ | −0.235 | −879 | −969 | −893 | −962 | −962 | 4.95×10¹⁴ |
| 300 | 3×10¹⁷ | −0.206 | −784 | −874 | −799 | −868 | −867 | 1.48×10¹⁵ |
| 300 | 10¹⁸ | −0.175 | −681 | −771 | −695 | −764 | −764 | 4.95×10¹⁵ |
| 300 | 3×10¹⁸ | −0.147 | −586 | −676 | −600 | −670 | −669 | 1.48×10¹⁶ |
| 300 | 10¹⁹ | −0.116 | −482 | −572 | −496 | −566 | −565 | 4.94×10¹⁶ |
| 300 | 3×10¹⁹ | −0.087 | −388 | −477 | −402 | −471 | −471 | 1.48×10¹⁷ |
| 300 | 10²⁰ | −0.055 | −284 | −374 | −297 | −367 | −369 | 4.92×10¹⁷ |
| 300 | 3×10²⁰ | −0.024 | −189 | −279 | −200 | −273 | −278 | 1.46×10¹⁸ |
| 300 | 10²¹ | +0.015 | −85 | −174 | −87 | −168 | −184 | 4.67×10¹⁸ |
| 600 | 10¹⁷ | −0.511 | −927 | −999 | −924 | −996 | −1009 | 4.10×10¹⁴ |
| 600 | 3×10¹⁷ | −0.454 | −832 | −905 | −829 | −901 | −914 | 1.23×10¹⁵ |
| 600 | 10¹⁸ | −0.392 | −728 | −801 | −726 | −797 | −810 | 4.10×10¹⁵ |
| 600 | 3×10¹⁸ | −0.335 | −634 | −706 | −631 | −703 | −716 | 1.23×10¹⁶ |
| 600 | 10¹⁹ | −0.273 | −530 | −602 | −527 | −599 | −612 | 4.10×10¹⁶ |
| 600 | 3×10¹⁹ | −0.216 | −435 | −508 | −432 | −504 | −517 | 1.23×10¹⁷ |
| 600 | 10²⁰ | −0.153 | −331 | −404 | −328 | −400 | −413 | 4.08×10¹⁷ |
| 600 | 3×10²⁰ | −0.094 | −235 | −308 | −231 | −304 | −318 | 1.21×10¹⁸ |
| 600 | 10²¹ | −0.022 | −127 | −200 | −119 | −197 | −211 | 3.90×10¹⁸ |
| 900 | 10¹⁷ | −0.798 | −950 | −1007 | −941 | −1005 | −1014 | 3.41×10¹⁴ |
| 900 | 3×10¹⁷ | −0.712 | −855 | −912 | −847 | −910 | −919 | 1.02×10¹⁵ |
| 900 | 10¹⁸ | −0.619 | −751 | −808 | −743 | −806 | −815 | 3.41×10¹⁵ |
| 900 | 3×10¹⁸ | −0.534 | −657 | −714 | −648 | −711 | −721 | 1.02×10¹⁶ |
| 900 | 10¹⁹ | −0.440 | −553 | −610 | −544 | −608 | −617 | 3.41×10¹⁶ |
| 900 | 3×10¹⁹ | −0.355 | −458 | −515 | −449 | −513 | −522 | 1.02×10¹⁷ |
| 900 | 10²⁰ | −0.261 | −354 | −411 | −345 | −409 | −418 | 3.39×10¹⁷ |
| 900 | 3×10²⁰ | −0.173 | −258 | −315 | −248 | −313 | −322 | 1.01×10¹⁸ |
| 900 | 10²¹ | −0.070 | −150 | −206 | −137 | −205 | −213 | 3.22×10¹⁸ |

With four different tenths of the k-points left out of the fit, the mean S at 300 K and 10¹⁹ electrons per cm³ is −565.8, −565.9, −565.9 and −565.8.

### Limits

The error bar on a Seebeck coefficient from the bands alone is its largest change when a tenth of the k-points is left out of the fit. That covers the sampling alone, and not the functional or the model. Two of the electrons' bands meet within 0.1 eV of the edge. The series rounds such a crossing, which can move the mass by more than its error bar. No power factor is given for holes. The holes' conductivity mass is over 3 electron masses, so they would go only about an atomic spacing between collisions, and band transport doesn't describe them. No power factor is given for electrons. The electrons' conductivity mass is over 3 electron masses, so they would go only about an atomic spacing between collisions, and band transport doesn't describe them. The holes are so heavy that they may hop, and the Seebeck coefficient of a band then doesn't apply. The electrons are so heavy that they may hop, and the Seebeck coefficient of a band then doesn't apply. The bands are taken as rigid, and as they are at 0 K. Whether the crystal can be doped so far, or survives these temperatures, isn't decided here.
